# The statistical mechanics of RbVPo3

The nominal charges in RbVPo3 are Rb +1, V +5 and Po -2. This works out the orderings within each of its polymorphs, which polymorph is lowest at each temperature, and whether it would split into other compounds. These energies come from the open learned potential PET-MAD (pet-mad-s v1.6.0), an open potential that learned r²SCAN, not from DFT, and are for static structures at zero pressure. Heights are in meV per atom above the lowest state that the search found. A structure is given by its space group, its conventional cell in Å and degrees, and one atom of each site, with its Wyckoff position and fractional coordinates. Wave vectors and meshes refer to the primitive cell that was calculated, which isn't always the one printed. An atom's neighbours are those within 1.2 times the distance of its nearest, with each distance scaled by the two atoms' covalent radii, and any within the sum of those radii.

## Exchanges

The energy in eV to exchange two atoms and relax, from the cheapest to the dearest exchange tried:
In S1, in a cell of 30 atoms: V with Rb, 1.76 to 2.79.
In S2, in a cell of 40 atoms: V with Rb, 1.49 to 3.27.
In S4, in a cell of 50 atoms: V with Rb, 1.16 to 2.83.
In S5, in a cell of 40 atoms: V with Rb, 2.00 to 2.87.
In S6, in a cell of 30 atoms: V with Rb, 1.47 to 2.54.
In S7, in a cell of 40 atoms: V with Rb, 1.53 to 2.63.
In S8, in a cell of 50 atoms: V with Rb, 1.50 to 2.56.
In S9, in a cell of 40 atoms: V with Rb, 1.30 to 3.22.
In S10, in a cell of 30 atoms: V with Rb, 1.60 to 2.49.
In S11, in a cell of 40 atoms: V with Rb, 1.36 to 3.19.
In S13, in a cell of 30 atoms: V with Rb, 0.78 to 2.65.
In S14, in a cell of 30 atoms: V with Rb, 1.08 to 1.89.

## Competing phases

38 phases of these elements were relaxed in the same potential. They are known or predicted structures, some with an element swapped. The lowest mixture of them with the composition RbVPo3, by shares of the atoms, with formation energies in eV per atom:
0.2000 of Po (C2), 0.0000
0.6000 of RbPo2 (P4/mmm), -0.6898
0.2000 of V (Im-3m), 0.0000
The mixture's formation energy is -0.4139 and that of the lowest state of RbVPo3 is -0.4007 eV per atom, so the crystal lies 13.2 meV/atom above the mixture at 0 K, without zero-point energy. At 0 K in this potential, RbVPo3 is unstable against decomposition into Po, RbPo2 and V. A competing phase that the list lacks would raise that height.

Other phases, with the space group that each started in, its formation energy in eV per atom and its height in meV per atom above that mixture's plane:
V (Im-3m) 0.000, 0
Po (C2/m) 0.000, 0
Rb2Po5 (Cmcm) -0.589, +2
Rb2Po5 (C2/m) -0.588, +3
VPo3 (P21/c) 0.004, +4
Po (Pm-3m) 0.011, +11
Po (R-3m) 0.013, +13
RbPo6 (C2/c) -0.278, +18
Rb3VPo4 (Pnma) -0.752, +24
Rb2Po3 (Pnma) -0.792, +36
Rb3Po22 (I4/m) -0.211, +38
RbPo4 (P21/c) -0.375, +39
Rb2VPo3 (C2/m) -0.648, +41
Rb2Po5 (P212121) -0.547, +44
RbPo5 (Cmmm) -0.292, +52
Rb2Po3 (Cmc21) -0.772, +56
V3Po4 (C2/m) 0.062, +62
Rb2Po3 (Fmmm) -0.763, +65
Rb5V2Po6 (C2/c) -0.694, +102
RbPo (P63/mmc) -0.910, +125
RbPo (Pbam) -0.893, +141
RbPo (P21/c) -0.856, +179
RbPo (P63/mmc) -0.855, +180
VPo2 (Pa-3) 0.207, +207
Rb5Po4 (Cm) -0.910, +240
Rb5Po3 (I4/m) -1.052, +242
V (Fm-3m) 0.250, +250
Rb2Po (Fm-3m) -1.093, +287
Rb2Po (Pnma) -1.077, +302
Rb2Po (P63/mmc) -1.061, +319
Rb (Fm-3m) 0.000, +2069
Rb (I4/mmm) 0.001, +2071
Rb (P-1) 0.002, +2072
Rb (Im-3m) 0.003, +2072

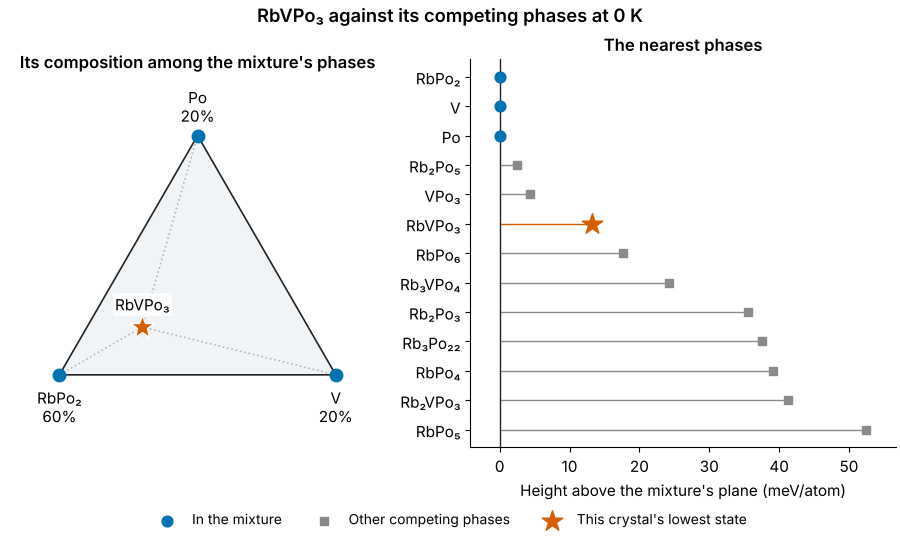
At 0 K the lowest state of RbVPo3 lies 13.2 meV/atom above the lowest mixture of the competing phases that were tried, which by shares of the atoms is 60% RbPo2, 20% V and 20% Po. On the right, the lowest form of each nearby phase is set against a plane through the mixture's energies.

## The polymorphs against temperature

A polymorph is one ordered structure, or one framework with all its orderings, and states of nearly the same structure count as one. Its free energy is its static energy, with the free energy of its own orderings if it has any, plus harmonic vibrations, which for a framework are interpolated between those of up to three orderings. The symmetry copies of a framework's lowest ordering don't count as entropy in it. Polymorphs don't mix: at each temperature the crystal takes the one of lowest free energy. The harmonic estimate flatters floppy frameworks, above all when hot, and knows nothing of melting. Orderings are worked out for only a few frameworks at most, so any other polymorph has no entropy of mixing, and its free energy is an upper bound.

The polymorphs in order of free energy at 300 K, with the space group (at a tolerance of its own, so it can differ from the other tables') and the volume in Å³/atom of the lowest state, and the energy in meV per atom above the products: static, and then the free energy at 100, 300, 600 and 900 K:
S2, P1, 39.35: +14.7; +17.4, +22.6, +31.1, +39.6
S4, P1, 38.39: +17.0; +19.6, +23.0, +29.2, +35.6
S8, P1, 36.83: +17.6; +19.8, +23.0, +28.8, +34.7 (soft modes, so its free energy is rough)
S1, P-1, 38.77: +13.2; +17.4, +23.7, +34.5, +45.4
S17, P1, 37.60: +20.0; +21.9, +24.1, +28.5, +33.0 (soft modes, so its free energy is rough)
S5, P1, 38.33: +17.0; +19.7, +24.8, +33.2, +41.7
S50, P1, 34.86: +24.1; +24.4, +25.0, +26.6, +28.2 (soft modes, so its free energy is rough)
S24, P1, 34.58: +21.1; +22.5, +25.3, +30.1, +35.0 (soft modes, so its free energy is rough)
S14, P1, 34.93: +19.9; +21.8, +25.3, +31.4, +37.6
S13, P1, 38.61: +19.7; +22.2, +25.7, +32.0, +38.4
S26, P1, 34.22: +19.9; +22.5, +25.7, +30.9, +36.2 (its lowest state is S15; soft modes, so its free energy is rough)
S9, P1, 38.35: +19.2; +21.5, +25.9, +33.3, +40.7
S11, P1, 38.40: +19.4; +21.6, +26.0, +33.3, +40.6
S35, P1, 34.86: +22.1; +23.5, +26.0, +30.6, +35.3 (soft modes, so its free energy is rough)
S29, P1, 38.69: +21.7; +23.8, +26.4, +31.5, +36.6 (soft modes, so its free energy is rough)
S47, P1, 37.98: +23.6; +24.6, +26.5, +30.1, +33.6 (soft modes, so its free energy is rough)
S51, P1, 38.66: +24.2; +25.9, +27.8, +31.7, +35.8 (soft modes, so its free energy is rough)
S52, P1, 38.66: +24.3; +26.3, +28.4, +32.9, +37.4 (soft modes, so its free energy is rough)
S77, P1, 35.17: +26.3; +27.4, +29.5, +33.3, +37.2 (soft modes, so its free energy is rough)
S6, P-1, 36.24: +17.4; +22.9, +31.2, +45.1, +59.1

Would RbVPo3 split into other compounds? At each temperature in K, its lowest polymorph, that polymorph's free energy in meV per atom above the products', so that it splits where this is positive, and the reaction:
0 (static): S1, +13.2; RbVPo3 → Po + RbPo2 + V
100: S1, +17.4; RbVPo3 → Po + RbPo2 + V
200: S2, +19.8; RbVPo3 → RbPo2 + V + Po
300: S2, +22.6; RbVPo3 → RbPo2 + V + Po
450: S50, +25.8; RbVPo3 → RbPo2 + V + Po
600: S50, +26.6; RbVPo3 → RbPo2 + V + Po
750: S50, +27.4; RbVPo3 → RbPo2 + V + Po
900: S50, +28.2; RbVPo3 → RbPo2 + V + Po
The gases considered don't include Po vapour, so the hot rows may put the products too high, and the crystal too stable.

In this potential, at 100, 200, 300, 450, 600, 750 and 900 K RbVPo3 is unstable, and would split into Po, RbPo2 and V. The products are the lowest mixture of the competing phases at each temperature, as ordered harmonic solids or ideal gases at 1 bar. There are no liquids, so a temperature at which a gas appears is rough. They form no solid solutions, which flatters a hot crystal. Nothing here says how fast it would split. Among the products at 0 K, Po and RbPo2 came from a known structure with an element swapped. That form of RbPo2 had over 1% of imaginary modes in a small supercell. At 300 K, the form of Po that is used had over 1% of imaginary modes in a small supercell, so the products' free energy is rough.

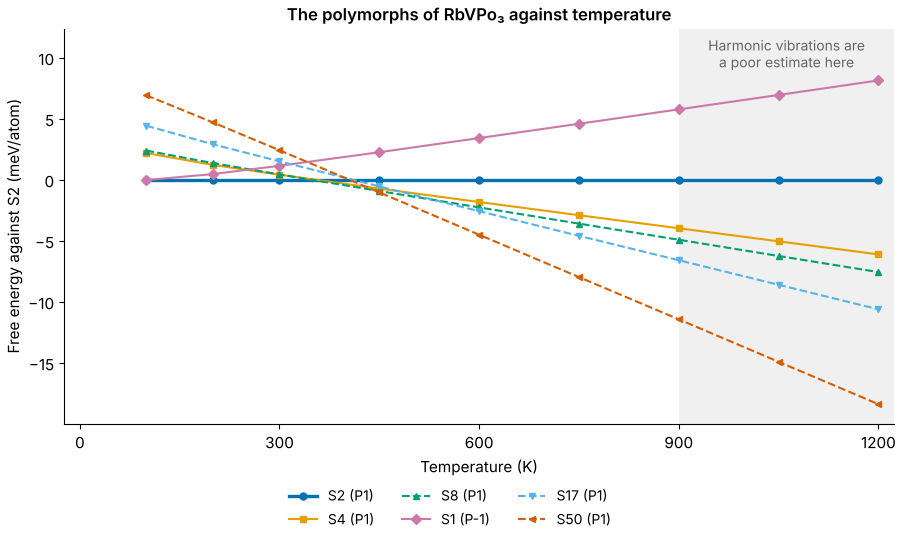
The free energies of the 6 polymorphs that come nearest to the lowest at some temperature up to 900 K, each with harmonic vibrations and any orderings of its own. The lowest is S1 at 100 K, S2 from 200 to 300 K and S50 from 450 to 900 K. The next is S4 at 300 K, 0.4 meV/atom higher, and S17 at 900 K, 4.8 meV/atom higher. Dashed lines are rough: S8, S17 and S50 owe much to soft modes, where the harmonic estimate is poor.

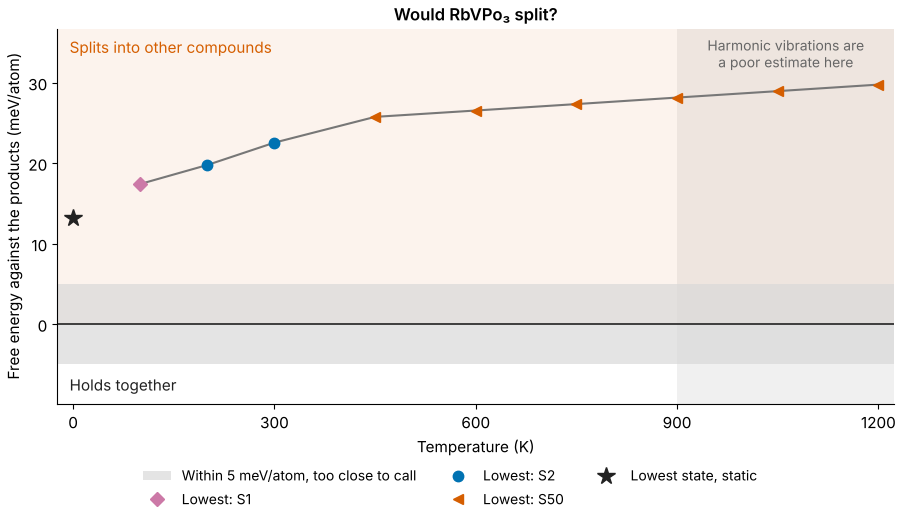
The free energy of the lowest polymorph against the lowest products at each temperature, in the learned potential with harmonic vibrations on both sides. It lies at +22.6 meV/atom at 300 K and +28.2 at 900 K. S50 owes much to soft modes, where the harmonic estimate is poor. The products are Po, RbPo2 and V at 300 K, and the same at 900 K. They form no solid solutions, and nothing is allowed to melt.
